# Absorption with the atoms in motion: Ca2Hf3Se8S24, polymorph S2

The nominal charges in Ca2Hf3Se8S24 are Ca +2, Hf +4, Se +4 and S -2.

## Absorption with the atoms in motion, of Ca2Hf3Se8S24 in polymorph S2

Structure: S2 (P1), 37 atoms

Displacing a supercell's atoms lets light drive transitions that the static crystal forbids, by momentum or by symmetry, and it shifts and smears the allowed ones. So the independent-particle spectrum of the main supercell of 74 atoms, from the calculation of the gap against temperature, is compared at rest and as displaced for 300 K. Each is VASP's, in r²SCAN+rVV10 at the held density, on a 3×2×2 mesh of 6 distinct wave vectors, with Gaussians of 0.1 eV. It is used up to 4.12 eV, within which the empty bands cover every transition. The density comes from one wave vector and the mesh need not have the crystal's symmetry, so directions that should be alike can differ a little.

### At rest

The least gap on the mesh is 1.4558 eV. VASP printed these diagonal components:

```
  frequency dependent IMAGINARY DIELECTRIC FUNCTION (independent particle, no local field effects) density-density
     E(ev)      X         Y         Z
    0.500000    0.000000    0.000000    0.000000
    0.600000    0.000000    0.000000    0.000000
    0.700000    0.000000    0.000000    0.000000
    0.800000    0.000000    0.000000    0.000000
    0.900000    0.000000    0.000000    0.000000
    1.000000    0.000000    0.000000    0.000000
    1.100000    0.000000    0.000000    0.000000
    1.200000    0.000025    0.000015    0.000014
    1.300000    0.002700    0.001534    0.002129
    1.400000    0.059708    0.031187    0.069939
    1.500000    0.312530    0.172325    0.558191
    1.600000    0.542597    0.360920    1.184950
    1.700000    0.592034    0.438414    1.041396
    1.800000    0.592713    0.414426    0.976799
    1.900000    0.892355    0.553055    1.425051
    2.000000    1.226343    1.095587    2.081785
    2.100000    1.773365    1.929659    2.355800
    2.200000    2.080241    2.659714    2.778603
    2.300000    2.246210    3.163055    2.719718
    2.400000    2.652153    3.396547    2.495849
    2.500000    3.095445    3.927332    2.824032
    2.600000    3.467585    4.408881    3.453854
    2.700000    3.776673    4.401400    4.017908
    2.800000    3.977583    4.552944    4.472030
    2.900000    4.650911    5.056159    4.741972
    3.000000    5.409222    5.464755    4.939348
    3.100000    5.857951    5.736699    5.090746
    3.200000    6.028128    5.942418    5.173772
    3.300000    5.841738    6.023260    5.269568
    3.400000    6.093144    6.517274    5.422229
    3.500000    6.057128    6.977206    5.475134
    3.600000    6.082320    6.950324    5.455342
    3.700000    6.384421    6.550929    6.013220
    3.800000    6.343279    6.236260    6.125674
    3.900000    6.042287    5.963493    5.708097
    4.000000    5.883105    5.902635    5.473388
    4.100000    5.656094    6.019088    5.490723
```

### At 300 K, pattern 1, forward

The least gap on the mesh is 1.0410 eV. VASP printed these diagonal components:

```
  frequency dependent IMAGINARY DIELECTRIC FUNCTION (independent particle, no local field effects) density-density
     E(ev)      X         Y         Z
    0.500000    0.000000    0.000000    0.000000
    0.600000    0.000000    0.000000    0.000000
    0.700000    0.000000    0.000000    0.000000
    0.800000    0.000017    0.000018    0.000097
    0.900000    0.000850    0.000998    0.005009
    1.000000    0.007696    0.009314    0.039670
    1.100000    0.033860    0.029527    0.101282
    1.200000    0.156504    0.119925    0.303839
    1.300000    0.408259    0.306153    0.532635
    1.400000    0.556577    0.446707    0.683662
    1.500000    0.713438    0.571612    0.854346
    1.600000    0.846581    0.639905    1.054687
    1.700000    0.926474    0.826675    1.221483
    1.800000    1.249602    1.291955    1.452758
    1.900000    1.754667    1.729574    1.876746
    2.000000    1.977567    1.957820    2.278493
    2.100000    2.134423    2.272882    2.583096
    2.200000    2.273956    2.698459    2.998833
    2.300000    2.512550    3.287651    3.290397
    2.400000    3.028616    3.803703    3.499446
    2.500000    3.713128    4.270283    3.703759
    2.600000    4.095920    4.357535    4.271430
    2.700000    4.510274    4.352034    5.033497
    2.800000    4.883243    4.750839    5.190135
    2.900000    5.299029    5.350542    5.271872
    3.000000    5.784172    5.353263    5.556411
    3.100000    5.821117    5.079473    5.469125
    3.200000    5.741802    5.256054    5.220989
    3.300000    5.931931    5.724684    5.292340
    3.400000    6.082240    6.047553    5.635963
    3.500000    5.923615    6.067225    5.635152
    3.600000    6.127072    6.146575    5.618011
    3.700000    6.338232    6.315404    5.678462
    3.800000    6.137671    6.141368    5.784678
    3.900000    5.948391    5.865069    5.726615
    4.000000    6.005023    6.203054    5.628802
    4.100000    6.112130    6.617193    5.726987
```

### At 300 K, pattern 1, reversed

The least gap on the mesh is 1.1090 eV. VASP printed these diagonal components:

```
  frequency dependent IMAGINARY DIELECTRIC FUNCTION (independent particle, no local field effects) density-density
     E(ev)      X         Y         Z
    0.500000    0.000000    0.000000    0.000000
    0.600000    0.000000    0.000000    0.000000
    0.700000    0.000000    0.000000    0.000000
    0.800000    0.000005    0.000002    0.000009
    0.900000    0.000984    0.000510    0.002196
    1.000000    0.029691    0.017766    0.080949
    1.100000    0.167057    0.109519    0.492572
    1.200000    0.345983    0.168263    0.730673
    1.300000    0.461064    0.191658    1.114680
    1.400000    0.433210    0.290659    1.304667
    1.500000    0.570147    0.405489    1.463082
    1.600000    0.715615    0.664977    1.826438
    1.700000    0.971655    1.021709    2.103411
    1.800000    1.506368    1.493320    2.445982
    1.900000    1.768416    2.211296    2.521962
    2.000000    2.082096    2.943547    2.583922
    2.100000    2.735108    3.313725    2.692643
    2.200000    3.218786    3.768592    3.068383
    2.300000    3.750627    4.208243    3.312906
    2.400000    4.177068    4.573215    3.452749
    2.500000    4.308566    4.614818    3.626929
    2.600000    4.726485    4.703145    3.604458
    2.700000    5.326318    5.332283    4.090498
    2.800000    5.610957    5.957856    4.525160
    2.900000    5.450642    6.238483    4.611849
    3.000000    5.226580    6.658305    4.858812
    3.100000    5.116317    6.896424    5.154093
    3.200000    5.330956    6.845529    5.329366
    3.300000    5.467565    6.622217    5.613244
    3.400000    5.534144    6.594364    5.680628
    3.500000    5.608623    6.504625    5.319589
    3.600000    5.559789    6.482404    5.072274
    3.700000    5.396120    6.463104    5.043313
    3.800000    5.431887    6.351014    5.339611
    3.900000    5.423130    6.277713    5.366400
    4.000000    5.379999    6.133837    5.256017
    4.100000    5.313129    6.105780    5.239775
```

### At 300 K, pattern 2, forward

The least gap on the mesh is 0.9868 eV. VASP printed these diagonal components:

```
  frequency dependent IMAGINARY DIELECTRIC FUNCTION (independent particle, no local field effects) density-density
     E(ev)      X         Y         Z
    0.500000    0.000000    0.000000    0.000000
    0.600000    0.000000    0.000000    0.000000
    0.700000    0.000007    0.000001    0.000019
    0.800000    0.001430    0.000301    0.003883
    0.900000    0.040782    0.009307    0.115562
    1.000000    0.182907    0.052177    0.540238
    1.100000    0.201111    0.102969    0.623578
    1.200000    0.238406    0.126000    0.504005
    1.300000    0.290065    0.156845    0.341938
    1.400000    0.238866    0.245898    0.454603
    1.500000    0.440329    0.396668    0.828647
    1.600000    0.830162    0.588052    1.078772
    1.700000    1.110448    0.871533    1.388696
    1.800000    1.208325    1.318617    2.039669
    1.900000    1.470969    1.766031    2.516566
    2.000000    1.856129    2.430908    3.186519
    2.100000    2.196284    2.849503    3.721570
    2.200000    2.676278    3.209891    3.593789
    2.300000    2.977426    3.638160    3.435941
    2.400000    3.181959    3.904402    3.465990
    2.500000    3.622972    4.237852    3.686055
    2.600000    3.950322    4.543747    3.921292
    2.700000    4.451121    4.781597    4.266832
    2.800000    4.857835    5.043643    4.669539
    2.900000    5.099293    5.748034    4.932957
    3.000000    5.280556    6.214729    5.002059
    3.100000    5.471185    6.445046    4.945915
    3.200000    5.618023    6.441036    5.114865
    3.300000    5.584672    6.431019    5.144396
    3.400000    5.656573    6.225610    5.287063
    3.500000    5.645607    6.144441    5.696257
    3.600000    5.671885    6.067772    5.633139
    3.700000    5.671436    5.778946    5.763108
    3.800000    5.580478    5.687884    5.824055
    3.900000    5.390398    5.477333    5.674868
    4.000000    5.370496    5.500048    5.590994
    4.100000    5.326690    5.730220    5.951734
```

### At 300 K, pattern 2, reversed

The least gap on the mesh is 1.0057 eV. VASP printed these diagonal components:

```
  frequency dependent IMAGINARY DIELECTRIC FUNCTION (independent particle, no local field effects) density-density
     E(ev)      X         Y         Z
    0.500000    0.000000    0.000000    0.000000
    0.600000    0.000000    0.000000    0.000000
    0.700000    0.000002    0.000001    0.000007
    0.800000    0.000389    0.000211    0.001213
    0.900000    0.012972    0.006029    0.036559
    1.000000    0.088201    0.039660    0.219312
    1.100000    0.154766    0.112722    0.348460
    1.200000    0.194259    0.182033    0.379332
    1.300000    0.239115    0.237853    0.506107
    1.400000    0.312157    0.379211    0.688540
    1.500000    0.632870    0.670283    1.245764
    1.600000    1.142785    1.065732    1.800395
    1.700000    1.613754    1.400858    1.905056
    1.800000    2.058847    1.719503    2.048846
    1.900000    2.116220    2.256791    2.017257
    2.000000    1.917015    2.921591    2.117807
    2.100000    2.095336    3.252376    2.306781
    2.200000    2.627610    3.780221    2.702058
    2.300000    3.086437    4.326068    3.047073
    2.400000    3.455248    4.192587    3.259616
    2.500000    3.633214    4.077945    3.370672
    2.600000    3.930718    4.238888    3.643034
    2.700000    4.450012    4.584351    4.216523
    2.800000    4.968923    5.052901    4.649103
    2.900000    5.794357    5.653875    4.880256
    3.000000    6.154140    5.707883    5.175965
    3.100000    6.159555    5.828136    5.217308
    3.200000    6.095224    6.097756    5.331680
    3.300000    6.194076    5.894701    5.503434
    3.400000    6.155107    5.764718    5.674504
    3.500000    6.352075    5.799310    5.774055
    3.600000    6.538289    6.053696    5.585696
    3.700000    6.443067    6.221335    5.371847
    3.800000    6.342169    6.435332    5.544022
    3.900000    6.320399    6.684604    5.981068
    4.000000    6.107555    6.744701    6.062886
    4.100000    6.101821    6.706251    5.979102
```

### The onset and the weight

VASP's data file has the same curves more finely. Averaged over the three directions, over steps of 0.02 eV, and over each pair of arrangements, they are:

```
E (eV), at rest, pattern 1, pattern 2
0.74 0.0000 0.0000 0.0001
0.76 0.0000 0.0000 0.0002
0.78 0.0000 0.0000 0.0005
0.80 0.0000 0.0000 0.0013
0.82 0.0000 0.0001 0.0029
0.84 0.0000 0.0002 0.0062
0.86 0.0000 0.0004 0.0121
0.88 0.0000 0.0009 0.0220
0.90 0.0000 0.0018 0.0373
0.92 0.0000 0.0035 0.0588
0.94 0.0000 0.0066 0.0866
0.96 0.0000 0.0116 0.1191
0.98 0.0000 0.0195 0.1537
1.00 0.0000 0.0311 0.1868
1.02 0.0000 0.0474 0.2148
1.04 0.0000 0.0686 0.2354
1.06 0.0000 0.0945 0.2483
1.08 0.0000 0.1241 0.2548
1.10 0.0000 0.1557 0.2572
1.12 0.0000 0.1874 0.2581
1.14 0.0000 0.2180 0.2594
1.16 0.0000 0.2470 0.2620
1.18 0.0000 0.2752 0.2659
1.20 0.0000 0.3044 0.2707
1.22 0.0000 0.3367 0.2758
1.24 0.0002 0.3735 0.2807
1.26 0.0004 0.4149 0.2853
1.28 0.0010 0.4589 0.2899
1.30 0.0022 0.5021 0.2955
1.32 0.0047 0.5405 0.3030
1.34 0.0094 0.5711 0.3143
1.36 0.0178 0.5929 0.3310
1.38 0.0320 0.6077 0.3547
1.40 0.0543 0.6194 0.3872
1.42 0.0873 0.6331 0.4298
1.44 0.1333 0.6532 0.4834
1.46 0.1931 0.6822 0.5479
1.48 0.2657 0.7198 0.6219
1.50 0.3479 0.7631 0.7026
1.52 0.4345 0.8082 0.7864
1.54 0.5185 0.8513 0.8692
1.56 0.5933 0.8903 0.9475
1.58 0.6532 0.9252 1.0192
1.60 0.6950 0.9581 1.0840
1.62 0.7182 0.9918 1.1433
1.64 0.7250 1.0292 1.2000
1.66 0.7195 1.0722 1.2571
1.68 0.7066 1.1220 1.3173
1.70 0.6906 1.1791 1.3820
1.72 0.6752 1.2438 1.4512
1.74 0.6627 1.3166 1.5233
1.76 0.6548 1.3968 1.5959
1.78 0.6536 1.4833 1.6662
1.80 0.6622 1.5734 1.7320
1.82 0.6845 1.6635 1.7926
1.84 0.7243 1.7504 1.8490
1.86 0.7841 1.8318 1.9043
1.88 0.8630 1.9069 1.9617
1.90 0.9574 1.9769 2.0244
1.92 1.0609 2.0436 2.0939
1.94 1.1670 2.1088 2.1695
1.96 1.2709 2.1738 2.2486
1.98 1.3707 2.2389 2.3280
2.00 1.4680 2.3039 2.4047
2.02 1.5665 2.3682 2.4772
2.04 1.6701 2.4315 2.5452
2.06 1.7812 2.4942 2.6100
2.08 1.8989 2.5573 2.6733
2.10 2.0195 2.6222 2.7371
2.12 2.1374 2.6906 2.8032
2.14 2.2476 2.7636 2.8726
2.16 2.3464 2.8412 2.9454
2.18 2.4323 2.9222 3.0212
2.20 2.5054 3.0045 3.0982
2.22 2.5664 3.0860 3.1744
2.24 2.6159 3.1655 3.2467
2.26 2.6550 3.2427 3.3126
2.28 2.6853 3.3184 3.3700
2.30 2.7095 3.3938 3.4180
2.32 2.7305 3.4692 3.4573
2.34 2.7518 3.5442 3.4900
2.36 2.7765 3.6178 3.5190
2.38 2.8077 3.6885 3.5471
2.40 2.8490 3.7556 3.5768
2.42 2.9041 3.8189 3.6096
2.44 2.9757 3.8789 3.6459
2.46 3.0649 3.9357 3.6854
2.48 3.1690 3.9892 3.7275
2.50 3.2824 4.0394 3.7716
2.52 3.3976 4.0863 3.8173
2.54 3.5075 4.1316 3.8652
2.56 3.6078 4.1785 3.9168
2.58 3.6970 4.2312 3.9739
2.60 3.7763 4.2940 4.0385
2.62 3.8473 4.3700 4.1120
2.64 3.9114 4.4596 4.1935
2.66 3.9687 4.5603 4.2808
2.68 4.0195 4.6671 4.3702
2.70 4.0652 4.7738 4.4582
2.72 4.1089 4.8741 4.5427
2.74 4.1545 4.9635 4.6239
2.76 4.2059 5.0394 4.7041
2.78 4.2656 5.1017 4.7865
2.80 4.3348 5.1525 4.8741
2.82 4.4137 5.1957 4.9679
2.84 4.5021 5.2357 5.0666
2.86 4.5998 5.2767 5.1667
2.88 4.7056 5.3215 5.2631
2.90 4.8164 5.3706 5.3507
2.92 4.9269 5.4220 5.4255
2.94 5.0312 5.4719 5.4857
2.96 5.1241 5.5155 5.5314
2.98 5.2033 5.5495 5.5647
3.00 5.2706 5.5723 5.5889
3.02 5.3302 5.5846 5.6074
3.04 5.3872 5.5893 5.6235
3.06 5.4447 5.5898 5.6398
3.08 5.5035 5.5891 5.6577
3.10 5.5615 5.5895 5.6780
3.12 5.6151 5.5918 5.7002
3.14 5.6599 5.5960 5.7233
3.16 5.6923 5.6018 5.7459
3.18 5.7102 5.6098 5.7662
3.20 5.7141 5.6211 5.7828
3.22 5.7073 5.6377 5.7944
3.24 5.6961 5.6613 5.8004
3.26 5.6886 5.6928 5.8012
3.28 5.6923 5.7317 5.7977
3.30 5.7127 5.7754 5.7920
3.32 5.7515 5.8203 5.7863
3.34 5.8066 5.8618 5.7824
3.36 5.8726 5.8957 5.7819
3.38 5.9428 5.9185 5.7857
3.40 6.0103 5.9283 5.7942
3.42 6.0695 5.9250 5.8078
3.44 6.1163 5.9108 5.8264
3.46 6.1485 5.8892 5.8496
3.48 6.1656 5.8651 5.8757
3.50 6.1692 5.8435 5.9017
3.52 6.1632 5.8280 5.9240
3.54 6.1534 5.8205 5.9387
3.56 6.1467 5.8204 5.9436
3.58 6.1489 5.8259 5.9382
3.60 6.1634 5.8344 5.9248
3.62 6.1896 5.8437 5.9074
3.64 6.2236 5.8524 5.8907
3.66 6.2595 5.8601 5.8789
3.68 6.2916 5.8668 5.8738
3.70 6.3155 5.8723 5.8752
3.72 6.3283 5.8764 5.8808
3.74 6.3278 5.8782 5.8877
3.76 6.3125 5.8772 5.8938
3.78 6.2812 5.8726 5.8984
3.80 6.2343 5.8641 5.9024
3.82 6.1741 5.8512 5.9066
3.84 6.1053 5.8340 5.9117
3.86 6.0339 5.8130 5.9169
3.88 5.9657 5.7901 5.9206
3.90 5.9053 5.7682 5.9212
3.92 5.8555 5.7510 5.9179
3.94 5.8170 5.7417 5.9115
3.96 5.7885 5.7421 5.9040
3.98 5.7680 5.7517 5.8981
4.00 5.7533 5.7680 5.8965
4.02 5.7425 5.7875 5.9008
4.04 5.7345 5.8073 5.9114
4.06 5.7287 5.8252 5.9272
4.08 5.7246 5.8404 5.9463
4.10 5.7221 5.8522 5.9658
```

Each is summed from zero, a row standing for 0.01 eV on either side, and the table gives the photon energy by which the area reaches each value. Areas are used since the mesh leaves spikes in the curve itself.

| Area under ε₂ from zero (eV) | Reached at rest by (eV) | At 300 K, pattern 1 (eV) | At 300 K, pattern 2 (eV) | Shift (meV) |
| --- | --- | --- | --- | --- |
| 0.01 | 1.466 | 1.102 | 0.990 | −420 ± 56 |
| 0.03 | 1.526 | 1.190 | 1.079 | −392 ± 56 |
| 0.1 | 1.637 | 1.350 | 1.334 | −295 ± 8 |
| 0.3 | 1.911 | 1.616 | 1.631 | −288 ± 7 |
| 1 | 2.272 | 2.034 | 2.019 | −245 ± 7 |
| 3 | 2.840 | 2.616 | 2.616 | −224 ± 1 |

The area in each window, in eV, shows how the motion changes the absorption there.

| Window (eV) | At rest | At 300 K |
| --- | --- | --- |
| 0.5 to 1.0 | 0.0000 | 0.0065 ± 0.0053 |
| 1.0 to 1.5 | 0.0195 | 0.1800 ± 0.0165 |
| 1.5 to 2.0 | 0.3911 | 0.7497 ± 0.0283 |
| 2.0 to 2.5 | 1.2448 | 1.5942 ± 0.0012 |
| 2.5 to 3.0 | 2.1294 | 2.3911 ± 0.0499 |
| 3.0 to 3.5 | 2.8744 | 2.8713 ± 0.0076 |
| 3.5 to 4.0 | 3.0583 | 2.9331 ± 0.0202 |

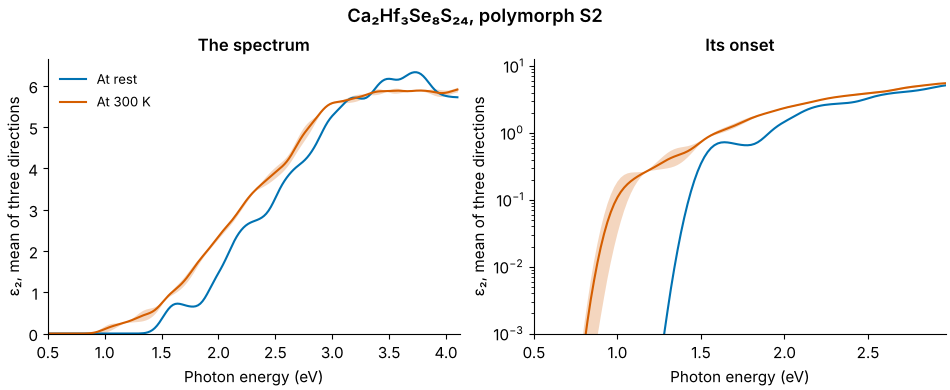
The imaginary part of the permittivity in a supercell of 74 atoms, at rest and displaced as at 300 K, on a linear and a logarithmic scale. The shading spans the two pairs of arrangements. Both curves have the same Gaussian smearing of 0.1 eV.

### Limits

The mesh's least gap at rest is 1.46 eV, against 1.42 eV at the wave vectors where the gap's shift is followed. A mesh this coarse can leave false peaks in either curve, and no finer one was tried.

The smallest areas can follow the smearing's tail and each arrangement's outermost levels, whose least gaps on the mesh are 1.04, 1.11, 0.99 and 1.01 eV. Those depend on the supercell's size, so these shifts aren't the gap's.

Electrons and holes don't interact, the gap is that of r²SCAN+rVV10, and spin–orbit coupling, thermal expansion and polar waves longer than the supercell are left out.

The bars are half the difference between two pairs of arrangements, and at least one in the last digit. They cover sampling alone, and two pairs can agree by chance.

The displacements are those of PET-MAD's harmonic phonons, and DFT's restoring work on them is 1.07 times the harmonic one.

### Wall time and hardware

VASP, r²SCAN+rVV10, self-consistent density and optical spectrum of a supercell of 74 atoms: 23 min of wall time in one run, on 60 virtual x86-64 CPUs of shared hosts, with one rank on each or on every other one
VASP, r²SCAN+rVV10, self-consistent density and optical spectrum of a supercell of 74 atoms: a median of 20.5 min of wall time each (19 to 25 over 4 runs, to the nearest minute), on 16 virtual x86-64 CPUs of shared hosts
